# The orderings of AlCrGaAgBr8O on framework F2

The nominal charges in AlCrGaAgBr8O are Al +3, Cr +3, Ga +3, Ag +1, Br -1 and O -2. This lists ways in which its elements can be arranged on one framework, each relaxed, atoms and cell together. These energies come from a learned interatomic potential, not from DFT, and are for static structures at zero pressure.

Framework F2 was taken from state S24. In its cell of 52 atoms, Al, Cr and Ga share sites, which gives 34650 arrangements. With the shared sites taken as alike it has space group P-1, and 4 symmetry operations map the cell on itself. 538 distinct ones were relaxed. A lattice cluster expansion proposed most of them, by importance sampling, but every energy is the potential's own. In 8 the atoms left the framework as they relaxed.

The mean cell, in Å and degrees: a 8.899, b 13.564, c 13.872, α 66.7, β 83.5, γ 97.4
Its other atoms, in fractional coordinates:
Ag 0.686 0.445 0.266
Ag 0.818 0.051 0.733
Ag 0.183 0.947 0.266
Ag 0.315 0.553 0.730
Br 0.207 0.495 0.164
Br 0.716 0.006 0.443
Br 0.790 0.492 0.554
Br 0.671 0.228 0.903
Br 0.612 0.159 0.615
Br 0.291 0.006 0.841
Br 0.831 0.275 0.097
Br 0.430 0.300 0.367
Br 0.078 0.193 0.635
Br 0.554 0.676 0.920
Br 0.848 0.560 0.076
Br 0.887 0.339 0.388
Br 0.374 0.372 0.692
Br 0.655 0.942 0.924
Br 0.947 0.826 0.078
Br 0.125 0.127 0.308
Br 0.709 0.996 0.160
Br 0.214 0.501 0.449
Br 0.286 0.989 0.557
Br 0.173 0.726 0.904
Br 0.111 0.662 0.613
Br 0.793 0.508 0.840
Br 0.328 0.774 0.099
Br 0.926 0.802 0.364
Br 0.575 0.695 0.635
Br 0.052 0.177 0.917
Br 0.344 0.061 0.075
Br 0.387 0.840 0.385
Br 0.873 0.872 0.691
Br 0.159 0.442 0.922
Br 0.448 0.326 0.080
Br 0.624 0.626 0.306
O 0.009 0.620 0.246
O 0.488 0.881 0.756
O 0.510 0.119 0.245
O 0.989 0.384 0.755
The shared sites:
1 0.425 0.840 0.906
2 0.419 0.006 0.681
3 0.077 0.661 0.097
4 0.074 0.494 0.325
5 0.879 0.706 0.263
6 0.615 0.795 0.734
7 0.928 0.340 0.905
8 0.920 0.507 0.680
9 0.575 0.161 0.095
10 0.577 0.994 0.320
11 0.381 0.205 0.264
12 0.115 0.297 0.731

Each line gives the elements on the shared sites in that order, the space group before relaxing if it isn't P1, the number of arrangements that symmetry makes the same as this one, the relaxed volume in Å³/atom, and the energy in meV per atom above the lowest state of AlCrGaAgBr8O that the search found. These are the 100 lowest of the 538, in no order.

Cr Ga Cr Ga Ga Ga Cr Al Cr Al Al Al, P-1, ×2, 28.64, +1.0
Cr Ga Cr Ga Al Al Cr Al Cr Al Ga Ga, P-1, ×2, 28.63, +1.1
Cr Al Cr Ga Ga Al Al Ga Cr Ga Al Cr, ×4, 28.20, +25.4
Cr Al Cr Ga Al Ga Al Al Cr Cr Ga Ga, ×4, 28.91, +28.5
Cr Ga Al Al Ga Ga Cr Cr Cr Al Al Ga, ×4, 28.90, +28.7
Cr Al Cr Ga Al Al Cr Ga Cr Ga Al Ga, ×4, 28.65, +0.7
Cr Al Cr Al Ga Cr Al Ga Cr Ga Al Ga, ×4, 28.72, +28.3
Cr Ga Al Al Ga Cr Cr Al Cr Ga Al Ga, ×4, 28.72, +27.6
Cr Al Cr Ga Cr Al Al Ga Cr Ga Al Ga, ×4, 28.72, +26.7
Cr Al Cr Ga Ga Al Cr Al Cr Ga Al Ga, ×4, 28.64, +1.0
Cr Cr Cr Ga Ga Al Cr Ga Al Al Al Ga, ×4, 28.92, +29.7
Cr Ga Cr Al Ga Ga Cr Al Ga Al Cr Al, ×4, 28.21, +29.2
Cr Ga Cr Al Ga Al Ga Al Cr Ga Cr Al, ×4, 28.75, +30.6
Cr Cr Cr Ga Al Al Cr Ga Ga Ga Al Al, ×4, 28.95, +31.4
Cr Ga Cr Ga Al Al Ga Ga Cr Cr Al Al, ×4, 28.96, +31.2
Cr Ga Cr Al Cr Al Cr Ga Al Al Ga Ga, ×4, 28.72, +28.8
Cr Al Cr Ga Al Al Cr Ga Cr Al Ga Ga, ×4, 28.63, +1.0
Cr Ga Cr Ga Al Cr Al Ga Cr Al Al Ga, ×4, 28.72, +26.7
Cr Ga Al Ga Al Al Cr Ga Cr Ga Al Cr, ×4, 28.72, +27.0
Ga Ga Cr Ga Al Cr Cr Al Cr Al Ga Al, ×4, 28.20, +28.1
Cr Ga Cr Ga Al Al Cr Al Cr Ga Al Ga, ×4, 28.64, +0.8
Cr Ga Al Ga Ga Al Cr Al Cr Al Ga Cr, ×4, 28.67, +28.2
Cr Ga Cr Ga Cr Ga Al Ga Cr Al Al Al, ×4, 28.74, +27.3
Cr Al Cr Ga Al Cr Cr Ga Ga Ga Al Al, ×4, 28.76, +31.0
Cr Ga Cr Ga Al Al Cr Ga Cr Al Al Ga, ×4, 28.64, +0.7
Cr Al Cr Ga Ga Cr Cr Ga Al Al Al Ga, ×4, 28.74, +29.3
Cr Ga Ga Al Ga Al Cr Al Cr Ga Cr Al, ×4, 28.77, +30.1
Cr Ga Cr Al Ga Al Cr Ga Al Cr Ga Al, ×4, 28.89, +29.0
Cr Ga Al Ga Ga Al Cr Al Cr Cr Ga Al, ×4, 28.89, +27.6
Cr Al Cr Ga Al Al Cr Al Cr Ga Ga Ga, ×4, 28.64, +1.0
Cr Cr Cr Ga Al Al Cr Ga Al Al Ga Ga, ×4, 28.93, +29.2
Cr Ga Cr Al Ga Al Cr Al Cr Ga Al Ga, P-1, ×2, 28.64, +1.1
Cr Ga Cr Al Cr Al Al Ga Cr Al Ga Ga, ×4, 28.73, +28.3
Cr Al Cr Ga Ga Al Cr Ga Cr Al Al Ga, P-1, ×2, 28.64, +1.0
Al Ga Cr Al Al Al Cr Ga Cr Ga Ga Cr, ×4, 28.69, +27.2
Cr Ga Cr Cr Ga Al Cr Ga Al Al Ga Al, ×4, 28.89, +28.2
Cr Cr Ga Al Ga Ga Cr Al Cr Ga Al Al, ×4, 28.92, +31.0
Ga Ga Cr Al Ga Ga Cr Cr Cr Al Al Al, ×4, 28.97, +31.3
Cr Al Cr Ga Ga Ga Cr Al Cr Al Ga Al, ×4, 28.63, +1.3
Cr Al Al Ga Ga Cr Cr Al Cr Ga Al Ga, ×4, 28.71, +28.2
Ga Al Cr Ga Ga Al Cr Cr Cr Al Al Ga, ×4, 28.91, +31.3
Cr Ga Al Al Al Cr Cr Al Cr Ga Ga Ga, ×4, 28.72, +28.2
Cr Al Cr Cr Ga Ga Cr Al Ga Ga Al Al, ×4, 28.90, +31.1
Al Ga Cr Cr Al Ga Cr Ga Cr Al Al Ga, ×4, 28.93, +28.3
Cr Ga Ga Ga Al Cr Cr Al Cr Al Al Ga, ×4, 28.73, +30.0
Cr Ga Cr Ga Ga Al Cr Al Cr Al Al Ga, ×4, 28.64, +1.0
Cr Ga Cr Al Ga Ga Cr Al Al Cr Al Ga, ×4, 28.93, +30.3
Cr Ga Cr Al Ga Al Ga Al Cr Al Ga Cr, ×4, 28.21, +29.3
Cr Al Cr Ga Ga Ga Cr Ga Al Al Cr Al, ×4, 28.20, +26.5
Al Ga Cr Al Ga Ga Cr Al Cr Cr Ga Al, ×4, 28.89, +28.1
Cr Al Cr Ga Al Ga Ga Al Cr Ga Cr Al, ×4, 28.72, +30.4
Ga Ga Cr Al Ga Al Cr Al Cr Al Ga Cr, ×4, 28.67, +31.5
Al Al Cr Ga Ga Cr Cr Ga Cr Ga Al Al, ×4, 28.21, +26.4
Cr Cr Al Al Al Ga Cr Ga Cr Ga Al Ga, ×4, 28.91, +28.8
Cr Al Cr Ga Al Ga Cr Ga Cr Al Al Ga, ×4, 28.65, +1.0
Al Ga Cr Ga Al Cr Cr Ga Cr Ga Al Al, ×4, 28.20, +25.4
Cr Ga Cr Al Al Cr Cr Al Ga Al Ga Ga, ×4, 28.75, +30.3
Ga Al Cr Ga Cr Ga Cr Al Cr Al Ga Al, ×4, 28.73, +30.3
Cr Ga Cr Al Ga Al Al Cr Cr Al Ga Ga, ×4, 28.88, +29.3
Al Al Cr Al Al Ga Cr Ga Cr Ga Ga Cr, ×4, 28.69, +27.6
Cr Al Cr Al Cr Ga Ga Al Cr Ga Al Ga, ×4, 28.71, +31.5
Cr Ga Al Cr Al Ga Cr Al Cr Ga Ga Al, ×4, 28.91, +30.1
Cr Ga Cr Al Ga Ga Cr Al Al Cr Ga Al, ×4, 28.89, +29.3
Cr Al Cr Al Ga Ga Cr Al Cr Al Ga Ga, P-1, ×1, 28.62, +1.6
Cr Ga Cr Ga Al Al Cr Ga Cr Ga Al Al, P-1, ×1, 28.64, +0.5
Cr Ga Cr Ga Al Ga Cr Al Cr Al Al Ga, ×4, 28.64, +1.0
Ga Ga Cr Al Cr Ga Cr Ga Cr Al Al Al, ×4, 28.31, +28.1
Al Ga Cr Ga Al Al Cr Cr Cr Al Ga Ga, ×4, 28.89, +28.2
Cr Ga Cr Al Al Ga Cr Al Cr Al Ga Ga, ×4, 28.63, +1.3
Ga Al Cr Cr Ga Al Cr Al Cr Ga Ga Al, ×4, 28.90, +31.5
Al Al Cr Cr Ga Al Cr Al Cr Ga Ga Ga, ×4, 28.92, +29.1
Cr Cr Cr Ga Al Al Ga Ga Cr Ga Al Al, ×4, 28.95, +31.2
Cr Ga Al Al Al Al Cr Ga Cr Cr Ga Ga, ×4, 28.91, +28.8
Cr Al Cr Al Ga Al Cr Al Ga Ga Ga Cr, ×4, 28.32, +28.3
Cr Al Cr Ga Ga Ga Cr Al Cr Al Al Ga, ×4, 28.63, +1.3
Cr Al Cr Al Al Ga Ga Ga Cr Ga Al Cr, ×4, 28.19, +28.2
Cr Al Cr Ga Ga Al Ga Al Cr Al Cr Ga, ×4, 28.30, +29.0
Ga Ga Cr Al Al Cr Cr Ga Cr Al Al Ga, ×4, 28.18, +28.2
Cr Ga Ga Al Al Al Cr Cr Cr Ga Al Ga, ×4, 28.91, +31.4
Cr Ga Cr Ga Al Cr Al Ga Cr Ga Al Al, ×4, 28.74, +27.0
Cr Al Cr Al Al Ga Al Ga Cr Ga Ga Cr, ×4, 28.18, +25.9
Cr Ga Cr Al Cr Ga Cr Al Al Al Ga Ga, ×4, 28.71, +29.0
Cr Al Cr Ga Al Al Cr Ga Cr Ga Ga Al, ×4, 28.65, +0.7
Cr Al Cr Ga Al Ga Cr Al Cr Al Ga Ga, ×4, 28.63, +1.4
Cr Al Cr Ga Ga Ga Ga Al Cr Al Cr Al, ×4, 28.27, +29.3
Al Al Cr Cr Ga Ga Cr Al Cr Ga Ga Al, ×4, 28.90, +28.5
Cr Ga Al Ga Al Al Cr Al Cr Ga Cr Ga, ×4, 28.75, +27.3
Cr Ga Cr Al Ga Ga Cr Al Al Al Ga Cr, ×4, 28.27, +26.7
Cr Ga Al Ga Al Cr Cr Ga Cr Al Ga Al, ×4, 28.73, +27.1
Ga Ga Cr Cr Ga Al Cr Al Cr Ga Al Al, ×4, 28.92, +30.7
Cr Al Cr Ga Al Ga Cr Cr Ga Al Al Ga, ×4, 28.90, +31.5
Cr Ga Al Ga Al Cr Cr Ga Cr Ga Al Al, ×4, 28.75, +26.9
Cr Al Cr Al Ga Ga Cr Ga Al Al Ga Cr, ×4, 28.68, +27.8
Cr Ga Cr Al Ga Al Cr Ga Cr Al Ga Al, ×2, 28.63, +1.1
Cr Ga Cr Ga Al Cr Ga Al Cr Ga Al Al, ×4, 28.75, +30.2
Cr Al Cr Ga Ga Ga Cr Al Al Ga Cr Al, ×4, 28.17, +25.7
Al Ga Cr Al Ga Cr Cr Ga Cr Ga Al Al, ×4, 28.19, +25.7
Cr Al Al Cr Al Al Cr Ga Cr Ga Ga Ga, ×4, 28.92, +30.1
Cr Al Cr Ga Ga Al Cr Al Cr Ga Ga Al, ×2, 28.64, +0.9
Cr Al Al Ga Ga Cr Cr Ga Cr Ga Al Al, ×4, 28.73, +27.9

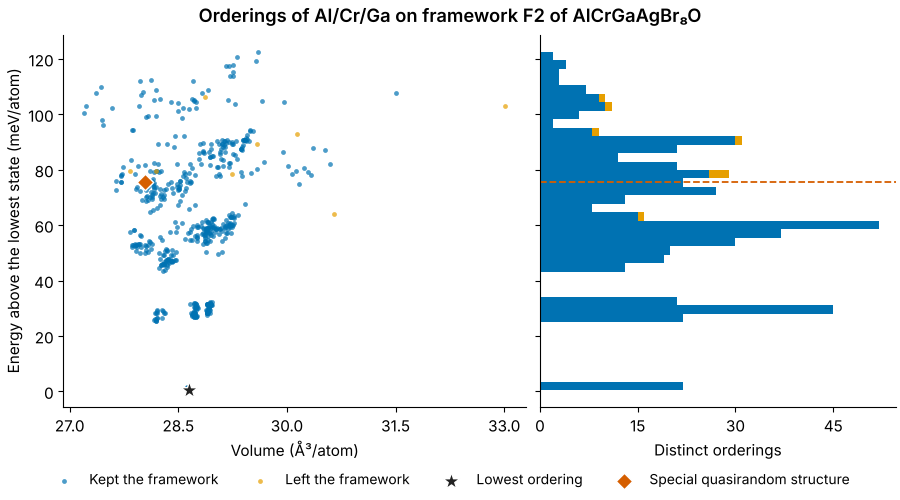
A sample of 538 orderings of Al/Cr/Ga in the 52-atom cell of framework F2, weighted towards low energies, lies from +0.5 to +122.6 meV/atom once relaxed. The special quasirandom structure lies at +75.4. In 8 the atoms left the framework.
